# The statistical mechanics of Rb3Er2Cl3O12

The nominal charges in Rb3Er2Cl3O12 are Rb +1, Er +3, Cl +5 and O -2. This works out the orderings within each of its polymorphs, which polymorph is lowest at each temperature, and whether it would split into other compounds. These energies come from a learned interatomic potential, not from DFT, and are for static structures at zero pressure. Heights are in meV per atom above the lowest state that the search found. A structure is given by its space group, its conventional cell in Å and degrees, and one atom of each site, with its Wyckoff position and fractional coordinates. Wave vectors and meshes refer to the primitive cell that was calculated, which isn't always the one printed. An atom's neighbours are those within 1.2 times the distance of its nearest, with each distance scaled by the two atoms' covalent radii, and any within the sum of those radii.

## Exchanges

The energy in eV to exchange two atoms and relax, from the cheapest to the dearest exchange tried:
In S1, in a cell of 40 atoms: Cl with Rb, 0.00 to 4.92; Cl with Er, 3.59 to 8.61; Rb with Er, 1.35 to 5.82.
In S2, in a cell of 40 atoms: Cl with Rb, 0.03 to 4.97; Cl with Er, 2.81 to 6.52; Rb with Er, 1.62 to 5.60.
In S3, in a cell of 40 atoms: Cl with Rb, 1.52 to 5.12; Cl with Er, 1.99 to 7.31; Rb with Er, 1.36 to 6.27.
In S4, in a cell of 40 atoms: Cl with Rb, 0.01 to 4.73; Cl with Er, 0.02 to 11.34; Rb with Er, 1.56 to 5.65.
In S5, in a cell of 40 atoms: Cl with Rb, 0.00 to 4.87; Cl with Er, 0.01 to 7.33; Rb with Er, 1.57 to 5.61.
In S6, in a cell of 40 atoms: Cl with Rb, 0.03 to 5.01; Cl with Er, 0.54 to 11.24; Rb with Er, 1.88 to 5.59.
In S7, in a cell of 40 atoms: Cl with Rb, 0.00 to 4.92; Cl with Er, 0.01 to 10.94; Rb with Er, 1.58 to 5.57.
In S8, in a cell of 40 atoms: Cl with Rb, 0.03 to 5.34; Cl with Er, 0.01 to 10.33; Rb with Er, 1.56 to 5.39.
In S9, in a cell of 40 atoms: Cl with Rb, 0.01 to 4.70; Cl with Er, 1.41 to 6.39; Rb with Er, 1.33 to 6.58.
In S10, in a cell of 40 atoms: Cl with Rb, 0.01 to 4.70; Cl with Er, 0.36 to 7.50; Rb with Er, 1.60 to 5.44.
In S11, in a cell of 40 atoms: Cl with Rb, 0.01 to 4.29; Cl with Er, 0.34 to 8.54; Rb with Er, 1.38 to 5.41.
In S12, in a cell of 40 atoms: Cl with Rb, 0.01 to 5.25; Cl with Er, 4.41 to 7.19; Rb with Er, 1.85 to 6.44.

## Competing phases

113 phases of these elements were relaxed in the same potential. They are known or predicted structures, some with an element swapped. The lowest mixture of them with the composition Rb3Er2Cl3O12, by shares of the atoms, with formation energies in eV per atom:
0.3000 of RbCl (Fm-3m), -2.1695
0.4000 of O2 (Pc), -0.0021
The mixture's formation energy is -1.6309 and that of the lowest state of Rb3Er2Cl3O12 is -1.5298 eV per atom, so the crystal lies 101.1 meV/atom above the mixture at 0 K, without zero-point energy. A competing phase that the list lacks would raise that height.

Other phases, with the space group that each started in, its formation energy in eV per atom and its height in meV per atom above that mixture's plane, which isn't unique, as the mixture has fewer phases than elements:
ErClO (R-3m) -3.395, 0
O2 (C2/m) -0.001, +2
RbClO4 (Pnma) -0.717, +7
ErClO (P4/nmm) -3.382, +13
RbClO4 (I41/a) -0.711, +14
RbCl (Pm-3m) -2.151, +18
RbClO4 (P42/nmc) -0.704, +21
Rb3ErCl6 (C2/c) -2.374, +26
Er3ClO4 (Cmcm) -3.693, +28
Rb3ErCl6 (P21/c) -2.360, +40
RbClO4 (F-43m) -0.678, +46
Rb2ErCl5 (Pnma) -2.390, +67
ErClO (Pmmn) -3.321, +75
RbClO3 (R3m) -0.786, +83
Rb3ErCl6 (Fm-3m) -2.287, +112
RbEr2Cl7 (Pnma) -2.488, +141
RbErCl4 (P2/c) -2.407, +146
ErCl3O12 (P63/m) -0.532, +156
ErCl3O12 (R3c) -0.522, +165
Rb4Cl3O2 (C2/c) -1.720, +165
RbO8 (P1) -0.241, +199
RbCl3 (Pnma) -1.077, +206
RbO8 (C2) -0.226, +214
RbO8 (Cm) -0.226, +214
ErCl3 (R-3c) -2.487, +257
ErCl3 (C2/m) -2.486, +259
ErCl3 (P42/mnm) -2.485, +260
Rb4ClO12 (Im-3) -0.671, +281
RbCl4 (P1) -0.823, +282
Cl2O (C2/m) 0.023, +288
Rb2O9 (P21/c) -0.423, +296
RbCl5 (Cm) -0.682, +305
ErCl4 (C2/m) -1.964, +311
RbO4 (P21/c) -0.461, +329
Rb3ClO4 (C2/m) -1.200, +329
ErCl5 (Pm) -1.620, +342
RbO3 (P21/c) -0.631, +356
Cl2 (Cmce) 0.000, +396
RbO2 (I4/mmm) -0.915, +400
Rb6Cl5 (C2/m) -1.930, +400
Rb7ClO12 (R-3) -1.000, +401
RbO2 (P21/m) -0.912, +403
RbO2 (I4/mmm) -0.912, +403
Rb6Cl4O (R-3c) -1.881, +414
RbCl8 (Cm) -0.369, +421
RbErO2 (R-3m) -3.004, +429
RbErO2 (P63/mmc) -3.004, +430
Rb2Cl13 (P-1) -0.437, +432
RbO2 (Cmmm) -0.875, +441
Cl2 (P42/ncm) 0.080, +477
Rb4ClO4 (P2/m) -1.234, +564
Rb2O3 (I-42d) -1.010, +569
Rb2O3 (R3c) -1.007, +571
Rb2O3 (I-43d) -0.988, +590
Rb4Cl3 (R-3m) -1.833, +590
Rb4Cl2O (Pbam) -1.712, +655
Er2Cl3O (C2/m) -2.784, +677
Rb4Cl2O (I-42d) -1.677, +689
Rb4Cl2O (I4/mmm) -1.666, +701
Rb5Cl2O2 (C2/m) -1.493, +786
RbO (Immm) -1.172, +800
RbO (Cmce) -1.169, +804
Rb7Cl3O2 (I4/mmm) -1.587, +812
RbO (P-62m) -1.146, +826
Rb10Cl4O3 (I4/mmm) -1.553, +860
Rb6Cl3O (R-3c) -1.600, +885
Rb12Cl5O3 (P-62m) -1.566, +899
Rb3ClO (Pnma) -1.525, +920
Rb3ClO (Pnma) -1.503, +943
Rb3ErO3 (P21/c) -2.133, +955
Rb3ErO3 (C2/m) -2.121, +968
Rb3ClO (Pm-3m) -1.469, +977
Rb3ClO (P63/mmc) -1.464, +982
Rb8Cl3O2 (C2/m) -1.428, +1090
Rb8Cl2O3 (C2/m) -1.392, +1096
Rb5ErO4 (Pmmn) -1.842, +1109
Rb8ClO4 (C2/m) -1.165, +1292
Rb6Cl2O (C2/m) -1.285, +1431
Rb4ClO (C2/c) -1.218, +1477
Rb6ClO2 (C2/m) -1.147, +1526
Rb2O (Fm-3m) -1.090, +1539
Rb2O (Pnnm) -1.090, +1539
Rb2O (R-3m) -1.090, +1539
Rb2O (Pnma) -1.078, +1551
Rb12ClO5 (C2/m) -1.077, +1574
Rb5O2 (C2/c) -0.874, +1943
Rb3O (P63/mcm) -0.801, +2156
Er2Cl3 (C2/m) -1.986, +2166
Rb4O (P2/c) -0.648, +2506
Rb9O2 (P21/m) -0.596, +2630
Rb16O3 (F222) -0.444, +2876
Rb6O (P63/m) -0.467, +2913
Rb19O3 (Fm-3c) -0.409, +2996
Rb13O2 (P-1) -0.420, +2998
Rb7O (P-6m2) -0.402, +3048
ErCl (R-3m) -1.584, +3508
Rb (Fm-3m) 0.000, +3943
Rb (I4/mmm) 0.000, +3943
Rb (Im-3m) 0.001, +3943
Rb (P-1) 0.001, +3944
Er (P63/mmc) 0.000, +9788
Er (R-3m) 0.008, +9795
Er (P63/mmc) 0.013, +9800
Er (Fm-3m) 0.029, +9817

## The polymorphs against temperature

A polymorph is one ordered structure, or one framework with all its orderings, and states of nearly the same structure count as one. Its free energy is its static energy, with the free energy of its own orderings if it has any, plus harmonic vibrations, which for a framework are interpolated between those of up to three orderings. The symmetry copies of a framework's lowest ordering don't count as entropy in it. Polymorphs don't mix: at each temperature the crystal takes the one of lowest free energy. The harmonic estimate flatters floppy frameworks, above all when hot, and knows nothing of melting. Orderings are worked out for only a few frameworks at most, so any other polymorph has no entropy of mixing, and its free energy is an upper bound.

The polymorphs in order of free energy at 300 K, with the space group (at a tolerance of its own, so it can differ from the other tables') and the volume in Å³/atom of the lowest state, and the energy in meV per atom above the products: static, and then the free energy at 100, 300, 600 and 900 K:
S9, P1, 20.83: +101.9; +105.2, +158.6, +232.2, +301.3 (soft modes, so its free energy is rough)
S17, P1, 21.16: +102.7; +105.4, +159.0, +232.5, +301.5 (soft modes, so its free energy is rough)
S18, P1, 20.96: +103.0; +105.8, +159.8, +233.9, +303.5 (soft modes, so its free energy is rough)
S13, P1, 20.93: +102.3; +106.1, +160.3, +235.0, +305.3
S25, P1, 21.39: +104.0; +107.2, +160.3, +233.5, +302.1 (soft modes, so its free energy is rough)
S23, P1, 21.25: +103.6; +107.0, +160.6, +234.5, +303.8 (soft modes, so its free energy is rough)
S27, P1, 21.46: +104.5; +107.7, +160.7, +233.7, +302.2 (soft modes, so its free energy is rough)
S2, P1, 20.51: +101.2; +105.1, +161.2, +238.4, +311.1
S20, P1, 21.02: +103.2; +107.0, +161.4, +236.4, +306.9
S16, P1, 20.76: +102.6; +106.3, +161.7, +238.0, +309.8
S26, P1, 21.56: +104.4; +108.5, +162.3, +236.7, +306.6 (soft modes, so its free energy is rough)
S14, P1, 20.68: +102.5; +106.4, +162.3, +239.4, +312.0
S7, P1, 20.31: +101.6; +105.8, +162.4, +240.6, +314.2
S8, P1, 20.26: +101.6; +105.9, +162.8, +241.3, +315.3
S3, P1, 20.55: +101.3; +106.5, +163.3, +242.1, +316.4
S1, P1, 20.38: +101.1; +105.9, +163.6, +243.3, +318.5
S6, P1, 20.19: +101.5; +106.1, +163.7, +243.2, +318.1
S5, P1, 20.21: +101.4; +106.1, +163.7, +243.3, +318.4
S40, P1, 21.76: +108.5; +111.1, +163.8, +236.1, +303.9 (soft modes, so its free energy is rough)
S47, P1, 21.97: +109.2; +111.7, +164.3, +236.5, +304.2 (soft modes, so its free energy is rough)
S54, P1, 22.10: +109.6; +112.1, +164.4, +236.1, +303.4 (soft modes, so its free energy is rough)
S4, P1, 20.09: +101.3; +106.3, +164.4, +244.7, +320.4
S80, P1, 21.72: +111.5; +113.7, +166.1, +237.8, +305.0 (soft modes, so its free energy is rough)
S141, P1, 22.13: +118.7; +120.2, +170.8, +240.0, +304.6 (soft modes, so its free energy is rough)
S138, P1, 20.49: +118.7; +123.6, +179.9, +257.9, +331.4
S242, P1, 21.96: +121.1; +125.3, +180.8, +257.5, +329.6 (vibrations borrowed from the most alike state)
S109, P1, 20.49: +116.8; +123.3, +182.8, +266.3, +345.2

Would Rb3Er2Cl3O12 split into other compounds? At each temperature in K, its lowest polymorph, that polymorph's free energy in meV per atom above the products', so that it splits where this is positive, and the reaction:

The products are the lowest mixture of the competing phases at each temperature, as ordered harmonic solids or ideal gases at 1 bar. There are no liquids, so a temperature at which a gas appears is rough. They form no solid solutions, which flatters a hot crystal. Nothing here says how fast it would split. O2 had over 1% of imaginary modes in a small supercell.

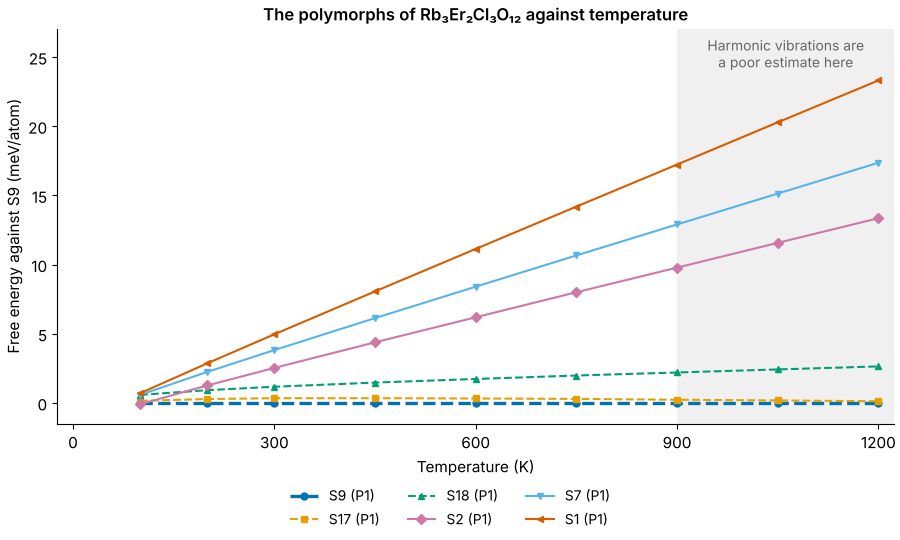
The free energies of the 6 polymorphs that come nearest to the lowest at some temperature up to 900 K, each with harmonic vibrations and any orderings of its own. The lowest is S2 at 100 K and S9 from 200 to 900 K. The next is S17 at 300 K, 0.3 meV/atom higher, and S17 at 900 K, 0.2 meV/atom higher. Dashed lines are rough: S9, S17 and S18 owe much to soft modes, where the harmonic estimate is poor.

